# Native point defects: Lu9Nb2Tl, polymorph F3

Lu9Nb2Tl is treated as an alloy, with no charges.

## The set-up

The host is state F3-153, which belongs to polymorph F3. Its space group is Pmm2, with 48 atoms in its smallest cell. Only one of the polymorph's orderings was used, and it stands for orderings with 21% of the weight at 300 K.

Each defect is put in a supercell of 96 atoms, whose edges are 6.78, 6.78 and 54.93 Å and whose angles are 90.0°, 90.0° and 90.0°. A defect lies 6.78 Å from its nearest image. The supercell's vectors are the rows (−1, −1, 0), (−1, 1, 0) and (0, 0, −1) in the small cell's. The cell is held at the perfect crystal's size and shape, as suits a dilute defect, and all the atoms move, with no symmetry imposed.

The energies are from VASP in r²SCAN+rVV10, with plane waves to 330 eV and lighter PAW datasets than the crystal's own relaxation had, as is usual for supercells. The supercell's k-mesh is 3×3×1, with a Gaussian smearing of 0.1 eV. The atoms are relaxed on it. A mesh with one more point along each axis then gives the energies that are used, and the difference measures their error. VASP's output for the small cell, with these settings, ended as follows.

```
       N       E                     dE             d eps       ncg     rms          rms(c)
...
DAV:  28    -0.175119230736E+04   -0.37187E-04   -0.11946E-03 24648   0.149E-01    0.949E-02
DAV:  29    -0.175119247405E+04   -0.16669E-03   -0.65931E-04 23064   0.119E-01    0.771E-02
DAV:  30    -0.175119255981E+04   -0.85753E-04   -0.57014E-04 21507   0.115E-01    0.492E-02
DAV:  31    -0.175119258902E+04   -0.29214E-04   -0.19290E-04 18294   0.531E-02    0.402E-02
DAV:  32    -0.175119264177E+04   -0.52753E-04   -0.66657E-05 14208   0.396E-02    0.343E-02
DAV:  33    -0.175119271629E+04   -0.74515E-04   -0.52824E-05 12678   0.360E-02    0.238E-02
DAV:  34    -0.175119274443E+04   -0.28146E-04   -0.38726E-05 12021   0.207E-02    0.177E-02
DAV:  35    -0.175119275189E+04   -0.74580E-05   -0.17537E-05  9969   0.154E-02
   1 F= -.17511928E+04 E0= -.17510521E+04  d E =-.281383E+00

  free  energy   TOTEN  =     -1751.19275189 eV
  energy  without entropy=    -1750.91136904  energy(sigma->0) =    -1751.05206047
```

The perfect supercell's runs took 450 min of wall time on 16 CPU cores. VASP's last iterations for it, and its energy in eV, were these.

```
       N       E                     dE             d eps       ncg     rms          rms(c)
...
DAV:  21    -0.350230049403E+04    0.17873E-02   -0.25637E-02 13080   0.643E-01    0.399E-01
DAV:  22    -0.350230202125E+04   -0.15272E-02   -0.16638E-02 12744   0.450E-01    0.292E-01
DAV:  23    -0.350230292684E+04   -0.90559E-03   -0.95037E-03 13024   0.424E-01    0.162E-01
DAV:  24    -0.350230323661E+04   -0.30976E-03   -0.49641E-03 11544   0.360E-01    0.122E-01
DAV:  25    -0.350230348107E+04   -0.24446E-03   -0.49317E-03 10544   0.197E-01    0.815E-02
DAV:  26    -0.350230353492E+04   -0.53852E-04   -0.13615E-03  8232   0.165E-01
   1 F= -.35023035E+04 E0= -.35020371E+04  d E =-.532867E+00

  free  energy   TOTEN  =     -3502.30353492 eV
  energy  without entropy=    -3501.77066825  energy(sigma->0) =    -3502.03710159
```

With these settings the largest force in the small cell was 0.515 eV/Å, so its atoms were relaxed again, which left 0.189 eV/Å on a 7×7×1 mesh. All the work on the small cell took 328 min of wall time on 60 CPU cores. The perfect supercell's energy is −3502.0371 eV, or −36.4796 eV per atom, against −1751.0521/48 = −36.4803 from the small cell on that mesh. Defects are compared with the perfect supercell, and the second sampling shows how much of that difference cancels. The runs have no spin.

A defect's formation energy is

E_f = E_defect − E_perfect − Σ n_i μ_i,

where n_i atoms of element i are added from a reservoir at the chemical potential μ_i. With no gap to speak of in these runs, the electrons screen any charge, so only neutral cells are needed.

## The chemical potentials

The potentials must add up to the crystal's energy, and mustn't be so high that another phase would grow instead. From the competing phases that the structure search had relaxed in its learned potential, those that bound this region were picked, with the pure elements, and calculated with the supercells' settings. Each takes the form that that potential puts lowest at 0 K, or a nearly equal one, so molecular elements are solids or lone molecules with no thermal energy. A phase whose cell had already been relaxed in DFT, for the crystal's stability, keeps that cell, and only its atoms move.

VASP's last line for each phase is this, with the cell that it's for.

```
Lu10Tl6         1 F= -.69624276E+03 E0= -.69621147E+03  d E =-.625816E-01
Nb1             1 F= -.24538030E+02 E0= -.24533870E+02  d E =-.831998E-02
Lu2             1 F= -.74594403E+02 E0= -.74586961E+02  d E =-.148844E-01
Tl2             1 F= -.10563659E+03 E0= -.10563469E+03  d E =-.380432E-02
```

A phase's energy is its E0 over its atoms, and its formation energy is that less the pure elements' in the same proportions. For the crystal that is −36.4803 − (0.7500 × (−37.2935) + 0.0833 × (−52.8173) + 0.1667 × (−24.5339)) = −0.020 eV per atom.

| Phase | Space group | Energy (eV/atom) | Formation energy (eV/atom) | In the learned potential | Source | Wall time |
|---|---|---|---|---|---|---|
| Lu₅Tl₃ | P6_3/mcm | −43.5132 | −0.398 | −0.391 | DFT | 4 min on 60 CPU cores, with the cell held |
| Nb | Im-3m | −24.5339 | 0.000 | 0.000 | DFT | 1 min on 16 CPU cores, with the cell's relaxation |
| Lu | P6_3/mmc | −37.2935 | 0.000 | 0.000 | DFT | 4 min on 16 CPU cores, with the cell's relaxation |
| Tl | P6_3/mmc | −52.8173 | 0.000 | 0.000 | DFT | 3 min on 16 CPU cores, with the cell's relaxation |
| Lu₉Nb₂Tl | Pmm2 | −36.4803 | −0.020 |  | DFT |  |

With these settings the crystal lies 69 meV per atom above a mixture of Lu₅Tl₃, Nb and Lu, so no chemical potentials make it stable. A choice has to be made, and the one made here is to raise every other phase by those 69 meV per atom. The crystal then just touches that mixture, and the potentials can move only as far as the mixture's own can. This describes a metastable crystal that is kept from splitting, and a potential can exceed its pure element's by that much.

Writing Δμ for a potential less the pure element's, the crystal requires 0.7500 Δμ(Lu) + 0.0833 Δμ(Tl) + 0.1667 Δμ(Nb) = −0.020 eV. The region's corners are these, in eV.

| Δμ(Lu) | Δμ(Tl) | Δμ(Nb) | Phases that it touches |
|---|---|---|---|
| 0.07 | −0.99 | 0.07 | Lu₅Tl₃, Nb, Lu |

So the neighbouring phases leave the potentials no room, and there is only one condition, fixed by those rival phases.

## Choosing each defect's site

The small cell has 48 distinct sites. Its vectors are (4.790, 0.000, 0.000), (0.000, 4.793, 0.000) and (0.000, 0.000, 54.931) Å.

| Site | Fractional coordinates | In the small cell | Nearest atom (Å) |
|---|---|---|---|
| Lu1 | 0.500 0.500 0.212 | 1 |  |
| Lu2 | 0.500 0.000 0.078 | 1 |  |
| Lu3 | 0.500 0.500 0.922 | 1 |  |
| Lu4 | 0.500 0.000 0.168 | 1 |  |
| Lu5 | 0.500 0.500 0.124 | 1 |  |
| Lu6 | 0.500 0.000 0.256 | 1 |  |
| Lu7 | 0.500 0.500 0.832 | 1 |  |
| Lu8 | 0.500 0.000 0.699 | 1 |  |
| Lu9 | 0.500 0.500 0.477 | 1 |  |
| Lu10 | 0.500 0.000 0.788 | 1 |  |
| Lu11 | 0.500 0.500 0.566 | 1 |  |
| Lu12 | 0.500 0.000 0.433 | 1 |  |
| Lu13 | 0.500 0.500 0.301 | 1 |  |
| Lu14 | 0.500 0.000 0.522 | 1 |  |
| Lu15 | 0.500 0.500 0.389 | 1 |  |
| Lu16 | 0.500 0.500 0.655 | 1 |  |
| Lu17 | 0.000 0.000 0.212 | 1 |  |
| Lu18 | 0.000 0.500 0.078 | 1 |  |
| Lu19 | 0.000 0.500 0.611 | 1 |  |
| Lu20 | 0.000 0.000 0.922 | 1 |  |
| Lu21 | 0.000 0.500 0.168 | 1 |  |
| Lu22 | 0.000 0.500 0.876 | 1 |  |
| Lu23 | 0.000 0.000 0.124 | 1 |  |
| Lu24 | 0.000 0.500 0.256 | 1 |  |
| Lu25 | 0.000 0.000 0.832 | 1 |  |
| Lu26 | 0.000 0.500 0.700 | 1 |  |
| Lu27 | 0.000 0.000 0.477 | 1 |  |
| Lu28 | 0.000 0.500 0.345 | 1 |  |
| Lu29 | 0.000 0.500 0.788 | 1 |  |
| Lu30 | 0.000 0.000 0.566 | 1 |  |
| Lu31 | 0.000 0.500 0.433 | 1 |  |
| Lu32 | 0.000 0.000 0.301 | 1 |  |
| Lu33 | 0.000 0.000 0.744 | 1 |  |
| Lu34 | 0.000 0.500 0.522 | 1 |  |
| Lu35 | 0.000 0.000 0.389 | 1 |  |
| Lu36 | 0.000 0.000 0.655 | 1 |  |
| Tl1 | 0.500 0.000 0.611 | 1 |  |
| Tl2 | 0.500 0.000 0.876 | 1 |  |
| Tl3 | 0.500 0.000 0.345 | 1 |  |
| Tl4 | 0.500 0.500 0.744 | 1 |  |
| Nb1 | 0.500 0.500 0.042 | 1 |  |
| Nb2 | 0.500 0.500 0.985 | 1 |  |
| Nb3 | 0.500 0.000 0.015 | 1 |  |
| Nb4 | 0.500 0.000 0.958 | 1 |  |
| Nb5 | 0.000 0.000 0.042 | 1 |  |
| Nb6 | 0.000 0.000 0.985 | 1 |  |
| Nb7 | 0.000 0.500 0.015 | 1 |  |
| Nb8 | 0.000 0.500 0.958 | 1 |  |

No interstitial was tried. Every vacancy and antisite was first relaxed, shaken and neutral, in the potential PET-OMat, with the far atoms held, and the lowest site of each kind went on to DFT. The table gives the energy that it returned for each, in eV, with a star where the relaxation hadn't ended. The perfect supercell's was −500.560.

| Defect | Sites | Chosen |
|---|---|---|
| Lu vacancy | Lu1 −494.571; Lu2 −494.161; Lu3 −494.113; Lu4 −494.500; Lu5 −494.844; Lu6 −494.422; Lu7 −494.433; Lu8 −494.386; Lu9 −494.526; Lu10 −494.408; Lu11 −494.576; Lu12 −494.387; Lu13 −494.628; Lu14 −494.397; Lu15 −494.586; Lu16 −494.400; Lu17 −494.572; Lu18 −494.175; Lu19 −494.791; Lu20 −494.150; Lu21 −494.495; Lu22 −495.041; Lu23 −494.843; Lu24 −494.377; Lu25 −494.377; Lu26 −494.384; Lu27 −494.526; Lu28 −494.843; Lu29 −494.398; Lu30 −494.601; Lu31 −494.344; Lu32 −494.625; Lu33 −494.810; Lu34 −494.360; Lu35 −494.588; Lu36 −494.368 | Lu22 |
| Lu-on-Tl antisite | Tl1 −501.669; Tl2 −501.594; Tl3 −501.637; Tl4 −501.677 | Tl4 |
| Lu-on-Nb antisite | Nb1 −494.581; Nb2 −494.260; Nb3 −494.276; Nb4 −494.398; Nb5 −494.580; Nb6 −494.253; Nb7 −494.289; Nb8 −494.343 | Nb1 |
| Tl vacancy | Tl1 −495.733; Tl2 −495.925; Tl3 −495.728; Tl4 −495.747 | Tl2 |
| Tl-on-Lu antisite | Lu1 −499.030; Lu2 −498.733; Lu3 −498.196; Lu4 −498.984; Lu5 −499.236; Lu6 −498.963; Lu7 −498.498; Lu8 −498.422; Lu9 −499.017; Lu10 −498.445; Lu11 −498.503; Lu12 −498.942; Lu13 −498.537; Lu14 −498.947; Lu15 −498.535; Lu16 −498.461; Lu17 −499.029; Lu18 −498.745; Lu19 −498.743; Lu20 −498.248; Lu21 −498.988; Lu22 −498.735; Lu23 −499.236; Lu24 −498.806; Lu25 −498.406; Lu26 −498.400; Lu27 −499.015; Lu28 −498.770; Lu29 −498.417; Lu30 −498.548; Lu31 −498.799; Lu32 −498.538; Lu33 −498.761; Lu34 −498.803; Lu35 −498.535; Lu36 −498.384 | Lu23 |
| Tl-on-Nb antisite | Nb1 −493.117; Nb2 −492.012; Nb3 −492.045; Nb4 −493.005; Nb5 −493.116; Nb6 −492.010; Nb7 −492.099; Nb8 −492.697 | Nb1 |
| Nb vacancy | Nb1 −489.173; Nb2 −488.122; Nb3 −488.189; Nb4 −489.120; Nb5 −489.172; Nb6 −488.119; Nb7 −488.218; Nb8 −488.779 | Nb1 |
| Nb-on-Lu antisite | Lu1 −505.526; Lu2 −506.040; Lu3 −505.921; Lu4 −505.657; Lu5 −505.510; Lu6 −505.635; Lu7 −505.529; Lu8 −505.430; Lu9 −505.475; Lu10 −505.441; Lu11 −505.312; Lu12 −505.597; Lu13 −505.361; Lu14 −505.587; Lu15 −505.337; Lu16 −505.429; Lu17 −505.526; Lu18 −506.029; Lu19 −504.874; Lu20 −505.938; Lu21 −505.658; Lu22 −504.771; Lu23 −505.510; Lu24 −505.568; Lu25 −505.460; Lu26 −505.372; Lu27 −505.473; Lu28 −504.956; Lu29 −505.379; Lu30 −505.320; Lu31 −505.529; Lu32 −505.358; Lu33 −504.851; Lu34 −505.513; Lu35 −505.340; Lu36 −505.370 | Lu2 |
| Nb-on-Tl antisite | Tl1 −506.557; Tl2 −506.478; Tl3 −506.605; Tl4 −506.545 | Tl3 |

Together these 144 relaxations took 53 s of wall time on 60 CPU cores.

## The defects, one by one

Each energy's error bar adds these in quadrature, in this order: its change with the second sampling of k, and the energy that the optimiser still expected to gain, or that of the last three steps where a large force was left. The sum goes up to the next 0.01 eV, unless it's within 0.003 eV of the one below, and is never under 0.01 eV. In VASP's lines F is the free energy and E0 the energy without smearing, which is the one used, and the count of steps starts again whenever the program did.

### The Lu vacancy, on site Lu22

#### Charge 0

VASP printed this energy after each step of the relaxation, in eV, and then these last iterations.

```
   1 F= -.34637051E+04 E0= -.34634369E+04  d E =-.536360E+00
   1 F= -.34637694E+04 E0= -.34635018E+04  d E =-.346377E+04
   2 F= -.34638448E+04 E0= -.34635777E+04  d E =-.346384E+04
   3 F= -.34638622E+04 E0= -.34635965E+04  d E =-.346386E+04
   4 F= -.34638585E+04 E0= -.34635959E+04  d E =-.346386E+04
   5 F= -.34639018E+04 E0= -.34636387E+04  d E =-.346390E+04
   6 F= -.34639067E+04 E0= -.34636436E+04  d E =-.346391E+04
   7 F= -.34639047E+04 E0= -.34636420E+04  d E =-.346390E+04
   8 F= -.34639102E+04 E0= -.34636473E+04  d E =-.346391E+04
   9 F= -.34639115E+04 E0= -.34636487E+04  d E =-.346391E+04
   1 F= -.34639114E+04 E0= -.34636485E+04  d E =-.525842E+00

       N       E                     dE             d eps       ncg     rms          rms(c)
...
DAV:  13    -0.346390900681E+04   -0.57685E-03   -0.11805E-02 15885   0.440E-01    0.572E-01
DAV:  14    -0.346391084784E+04   -0.18410E-02   -0.83792E-03 14790   0.378E-01    0.403E-01
DAV:  15    -0.346391376569E+04   -0.29179E-02   -0.95486E-03 14220   0.502E-01    0.320E-01
DAV:  16    -0.346391127882E+04    0.24869E-02   -0.73572E-03 12600   0.307E-01    0.179E-01
DAV:  17    -0.346391136899E+04   -0.90171E-04   -0.31049E-03 11955   0.160E-01    0.149E-01
DAV:  18    -0.346391144114E+04   -0.72147E-04   -0.70558E-04  8655   0.115E-01
   1 F= -.34639114E+04 E0= -.34636485E+04  d E =-.525842E+00

  free  energy   TOTEN  =     -3463.91144114 eV
  energy  without entropy=    -3463.38559877  energy(sigma->0) =    -3463.64851995
```

It started from PET-OMat's structure, slightly shaken. In 11 steps F fell by 0.21 eV, E0 ended at −3463.6485 eV, and the largest force ended at 0.023 eV/Å. The relaxation and the second sampling of k took 189 min of wall time on 60 CPU cores.

Its atoms are Nb 1 to 16, Lu 17 to 87 and Tl 88 to 95. These are the relaxed atoms nearest to the defect, and any others that moved far.

| Atom | From the defect (Å) | Offset x, y, z (Å) | Moved (Å) |
|---|---|---|---|
| Lu23 | 3.16 | −2.38 0.00 −2.08 | 0.26 |
| Lu59 | 3.16 | 2.38 0.00 −2.08 | 0.25 |
| Lu36 | 3.23 | 0.00 2.31 2.25 | 0.21 |
| Lu72 | 3.23 | 0.00 −2.32 2.25 | 0.20 |
| Lu55 | 3.25 | 2.32 0.00 2.27 | 0.16 |
| Lu19 | 3.25 | −2.33 −0.01 2.27 | 0.16 |
| Lu41 | 3.26 | 0.00 2.39 −2.22 | 0.24 |
| Lu76 | 3.27 | 0.00 −2.39 −2.23 | 0.23 |
| Tl89 | 3.38 | 2.39 2.39 0.03 | 0.05 |
| Tl93 | 3.39 | −2.40 2.39 0.03 | 0.05 |
| Nb16 | 4.24 | 0.00 0.00 4.24 | 0.05 |
| Lu80 | 4.59 | 0.00 0.00 −4.59 | 0.15 |
| Lu38 | 4.79 | 4.79 0.00 0.13 | 0.13 |
| Nb12 | 5.41 | −2.39 2.39 4.23 | 0.16 |

E_defect − E_perfect = −3463.6485 − (−3502.0371) = 38.389 eV.

The error bar lacks the part for the sampling of k, which wasn't measured. The error bar is √(0.000² + 0.001²), which is rounded to 0.01 eV.

Against the pure elements, E_f = 38.389 + (−37.293) = 1.10 ± 0.01 eV. It becomes 1.10 + (0.07) = 1.16 eV when fixed by the rival phases.

### The Lu-on-Tl antisite, on site Tl4

#### Charge 0

VASP printed this energy after each step of the relaxation, in eV, and then these last iterations.

```
   1 F= -.34853792E+04 E0= -.34851071E+04  d E =-.544173E+00
   1 F= -.34854270E+04 E0= -.34851590E+04  d E =-.348543E+04
   2 F= -.34854735E+04 E0= -.34852127E+04  d E =-.348547E+04
   3 F= -.34854811E+04 E0= -.34852197E+04  d E =-.348548E+04
   4 F= -.34854762E+04 E0= -.34852136E+04  d E =-.348548E+04
   5 F= -.34854880E+04 E0= -.34852268E+04  d E =-.348549E+04
   6 F= -.34854889E+04 E0= -.34852277E+04  d E =-.348549E+04
   1 F= -.34854900E+04 E0= -.34852287E+04  d E =-.522613E+00

       N       E                     dE             d eps       ncg     rms          rms(c)
...
DAV:  11    -0.348548671922E+04   -0.11970E-02   -0.33820E-02 16380   0.581E-01    0.300E-01
DAV:  12    -0.348548807713E+04   -0.13579E-02   -0.11953E-02 15780   0.344E-01    0.217E-01
DAV:  13    -0.348548928697E+04   -0.12098E-02   -0.47001E-03 13650   0.375E-01    0.137E-01
DAV:  14    -0.348549018455E+04   -0.89759E-03   -0.36529E-03 13320   0.266E-01    0.939E-02
DAV:  15    -0.348549020821E+04   -0.23663E-04   -0.22834E-03 11415   0.175E-01    0.509E-02
DAV:  16    -0.348549003058E+04    0.17763E-03   -0.77453E-04  9120   0.141E-01
   1 F= -.34854900E+04 E0= -.34852287E+04  d E =-.522613E+00

  free  energy   TOTEN  =     -3485.49003058 eV
  energy  without entropy=    -3484.96741746  energy(sigma->0) =    -3485.22872402
```

It started from PET-OMat's structure, slightly shaken. In 8 steps F fell by 0.11 eV, E0 ended at −3485.2287 eV, and the largest force ended at 0.034 eV/Å. The relaxation and the second sampling of k took 151 min of wall time on 60 CPU cores.

Its atoms are Nb 1 to 16, Lu 17 to 89 and Tl 90 to 96. These are the relaxed atoms nearest to the defect, and any others that moved far.

| Atom | From the defect (Å) | Offset x, y, z (Å) | Moved (Å) |
|---|---|---|---|
| Lu66 (the defect's) | 0.00 | 0.00 0.00 0.00 | 0.00 |
| Lu49 | 3.39 | −2.39 2.40 −0.01 | 0.01 |
| Lu86 | 3.39 | −2.39 −2.40 −0.01 | 0.01 |
| Lu62 | 3.40 | 0.00 −2.45 2.37 | 0.06 |
| Lu26 | 3.40 | 0.00 2.44 2.37 | 0.07 |
| Lu24 | 3.41 | 0.00 2.44 −2.39 | 0.07 |
| Lu60 | 3.41 | 0.00 −2.44 −2.39 | 0.06 |
| Lu45 | 3.45 | 2.34 0.00 2.53 | 0.08 |
| Lu79 | 3.45 | −2.34 0.00 −2.53 | 0.08 |
| Lu42 | 3.45 | 2.34 0.00 −2.53 | 0.08 |
| Lu82 | 3.45 | −2.34 0.00 2.54 | 0.08 |
| Tl93 | 4.79 | −4.79 0.00 0.00 | 0.00 |
| Lu59 | 4.93 | 0.00 0.00 4.93 | 0.05 |
| Lu69 | 4.94 | 0.00 0.00 −4.94 | 0.07 |

E_defect − E_perfect = −3485.2287 − (−3502.0371) = 16.808 eV.

The error bar lacks the part for the sampling of k, which wasn't measured. The error bar is √(0.000² + 0.001²), which is rounded to 0.01 eV.

Against the pure elements, E_f = 16.808 − (−37.293) + (−52.817) = 1.28 ± 0.01 eV. It becomes 1.28 − (0.07) + (−0.99) = 0.22 eV when fixed by the rival phases.

### The Lu-on-Nb antisite, on site Nb1

#### Charge 0

VASP printed this energy after each step of the relaxation, in eV, and then these last iterations.

```
   1 F= -.35146758E+04 E0= -.35143987E+04  d E =-.554241E+00
   1 F= -.35147275E+04 E0= -.35144507E+04  d E =-.351473E+04
   2 F= -.35147802E+04 E0= -.35145050E+04  d E =-.351478E+04
   3 F= -.35147910E+04 E0= -.35145175E+04  d E =-.351479E+04
   4 F= -.35147258E+04 E0= -.35144603E+04  d E =-.351473E+04
   5 F= -.35147949E+04 E0= -.35145241E+04  d E =-.351479E+04
   6 F= -.35148027E+04 E0= -.35145320E+04  d E =-.351480E+04
   7 F= -.35148052E+04 E0= -.35145338E+04  d E =-.351481E+04
   8 F= -.35148075E+04 E0= -.35145372E+04  d E =-.351481E+04
   9 F= -.35148093E+04 E0= -.35145393E+04  d E =-.351481E+04
  10 F= -.35148102E+04 E0= -.35145404E+04  d E =-.351481E+04
  11 F= -.35148107E+04 E0= -.35145408E+04  d E =-.351481E+04
  12 F= -.35148113E+04 E0= -.35145416E+04  d E =-.351481E+04
  13 F= -.35148120E+04 E0= -.35145429E+04  d E =-.351481E+04
  14 F= -.35148154E+04 E0= -.35145476E+04  d E =-.351482E+04
  15 F= -.35148235E+04 E0= -.35145614E+04  d E =-.351482E+04
  16 F= -.35148335E+04 E0= -.35145687E+04  d E =-.351483E+04
   1 F= -.35148337E+04 E0= -.35145693E+04  d E =-.528820E+00

       N       E                     dE             d eps       ncg     rms          rms(c)
...
DAV:   2    -0.351578352012E+04   -0.79767E+00   -0.63767E+00 14805   0.783E+00    0.409E+00
DAV:   3    -0.351480689528E+04    0.97662E+00   -0.36703E+00 16620   0.291E+00    0.869E-01
DAV:   4    -0.351483071335E+04   -0.23818E-01   -0.20688E-01 15315   0.990E-01    0.173E-01
DAV:   5    -0.351483365903E+04   -0.29457E-02   -0.23788E-02 14850   0.469E-01    0.155E-01
DAV:   6    -0.351483371107E+04   -0.52040E-04   -0.50976E-03 13005   0.258E-01    0.957E-02
DAV:   7    -0.351483372426E+04   -0.13196E-04   -0.13325E-03 10680   0.112E-01
   1 F= -.35148337E+04 E0= -.35145693E+04  d E =-.528820E+00

  free  energy   TOTEN  =     -3514.83372426 eV
  energy  without entropy=    -3514.30490442  energy(sigma->0) =    -3514.56931434
```

It started from PET-OMat's structure, slightly shaken. In 18 steps F fell by 0.16 eV, E0 ended at −3514.5693 eV, and the largest force ended at 0.301 eV/Å. The relaxation hadn't ended, with about 0.06 eV still to gain, so the energy is an upper bound. The relaxation took 390 min of wall time on 60 CPU cores.

Its atoms are Nb 1 to 15, Lu 16 to 88 and Tl 89 to 96. These are the relaxed atoms nearest to the defect, and any others that moved far.

| Atom | From the defect (Å) | Offset x, y, z (Å) | Moved (Å) |
|---|---|---|---|
| Lu56 (the defect's) | 0.00 | 0.00 0.00 0.00 | 0.21 |
| Nb14 | 3.00 | −2.43 0.02 −1.76 | 0.09 |
| Nb10 | 3.01 | 0.03 −2.43 −1.78 | 0.10 |
| Nb7 | 3.03 | 2.45 0.03 −1.78 | 0.10 |
| Nb3 | 3.04 | 0.03 2.46 −1.79 | 0.10 |
| Lu53 | 3.14 | −0.01 −2.48 1.92 | 0.22 |
| Lu33 | 3.15 | 2.47 0.02 1.94 | 0.21 |
| Lu70 | 3.15 | −2.50 0.03 1.91 | 0.21 |
| Lu17 | 3.17 | 0.00 2.51 1.93 | 0.23 |
| Nb12 | 3.31 | −2.33 −2.34 −0.19 | 0.06 |
| Nb9 | 3.36 | 0.02 0.02 −3.36 | 0.02 |
| Nb5 | 3.38 | 2.45 −2.32 −0.19 | 0.07 |
| Lu57 | 4.36 | 0.00 0.02 4.36 | 0.03 |
| Nb1 | 4.70 | 4.70 −0.03 −0.14 | 0.14 |

E_defect − E_perfect = −3514.5693 − (−3502.0371) = −12.532 eV.

The error bar lacks the part for the sampling of k, which wasn't measured. The error bar is √(0.000² + 0.055²), which is rounded to 0.06 eV.

Against the pure elements, E_f = −12.532 − (−37.293) + (−24.534) = 0.23 ± 0.06 eV. It becomes 0.23 − (0.07) + (0.07) = 0.23 eV when fixed by the rival phases.

### The Tl vacancy, on site Tl2

#### Charge 0

VASP printed this energy after each step of the relaxation, in eV, and then these last iterations.

```
   1 F= -.34460312E+04 E0= -.34457548E+04  d E =-.552872E+00
   1 F= -.34460649E+04 E0= -.34457904E+04  d E =-.344606E+04
   2 F= -.34460887E+04 E0= -.34458183E+04  d E =-.344609E+04
   3 F= -.34460934E+04 E0= -.34458223E+04  d E =-.344609E+04
   4 F= -.34460948E+04 E0= -.34458236E+04  d E =-.344609E+04
   5 F= -.34460968E+04 E0= -.34458256E+04  d E =-.344610E+04
   1 F= -.34460973E+04 E0= -.34458260E+04  d E =-.542572E+00

       N       E                     dE             d eps       ncg     rms          rms(c)
...
DAV:  10    -0.344609542529E+04    0.75987E-05   -0.46426E-02 15330   0.501E-01    0.241E-01
DAV:  11    -0.344609704456E+04   -0.16193E-02   -0.14066E-02 14820   0.395E-01    0.218E-01
DAV:  12    -0.344609742015E+04   -0.37559E-03   -0.43631E-03 12105   0.293E-01    0.159E-01
DAV:  13    -0.344609754811E+04   -0.12796E-03   -0.28796E-03 11640   0.239E-01    0.133E-01
DAV:  14    -0.344609727361E+04    0.27450E-03   -0.24745E-03 10500   0.207E-01    0.497E-02
DAV:  15    -0.344609732803E+04   -0.54426E-04   -0.11012E-03 10380   0.122E-01
   1 F= -.34460973E+04 E0= -.34458260E+04  d E =-.542572E+00

  free  energy   TOTEN  =     -3446.09732803 eV
  energy  without entropy=    -3445.55475637  energy(sigma->0) =    -3445.82604220
```

It started from PET-OMat's structure, slightly shaken. In 7 steps F fell by 0.07 eV, E0 ended at −3445.8260 eV, and the largest force ended at 0.035 eV/Å. The relaxation and the second sampling of k took 132 min of wall time on 60 CPU cores.

Its atoms are Nb 1 to 16, Lu 17 to 88 and Tl 89 to 95. These are the relaxed atoms nearest to the defect, and any others that moved far.

| Atom | From the defect (Å) | Offset x, y, z (Å) | Moved (Å) |
|---|---|---|---|
| Lu38 | 3.34 | −2.39 −2.34 −0.03 | 0.07 |
| Lu74 | 3.35 | −2.39 2.35 −0.03 | 0.06 |
| Lu23 | 3.37 | 0.00 −2.40 −2.37 | 0.05 |
| Lu59 | 3.37 | 0.00 2.41 −2.36 | 0.05 |
| Lu36 | 3.42 | 2.39 0.00 2.45 | 0.01 |
| Lu55 | 3.43 | 0.00 2.40 2.45 | 0.02 |
| Lu19 | 3.43 | 0.00 −2.39 2.46 | 0.02 |
| Lu72 | 3.44 | −2.39 0.00 2.48 | 0.03 |
| Lu41 | 3.46 | 2.40 0.00 −2.49 | 0.05 |
| Lu77 | 3.49 | −2.40 0.00 −2.53 | 0.09 |
| Nb12 | 4.41 | 0.00 0.00 4.41 | 0.01 |
| Tl90 | 4.78 | 4.78 0.00 −0.03 | 0.04 |
| Lu62 | 4.90 | 0.00 0.00 −4.90 | 0.03 |
| Nb16 | 5.50 | 2.39 −2.39 4.33 | 0.02 |

E_defect − E_perfect = −3445.8260 − (−3502.0371) = 56.211 eV.

The error bar lacks the part for the sampling of k, which wasn't measured. The error bar is √(0.000² + 0.001²), which is rounded to 0.01 eV.

Against the pure elements, E_f = 56.211 + (−52.817) = 3.39 ± 0.01 eV. It becomes 3.39 + (−0.99) = 2.40 eV when fixed by the rival phases.

### The Tl-on-Lu antisite, on site Lu23

#### Charge 0

VASP printed this energy after each step of the relaxation, in eV, and then these last iterations.

```
   1 F= -.35186589E+04 E0= -.35183755E+04  d E =-.566863E+00
   1 F= -.35186929E+04 E0= -.35184121E+04  d E =-.351869E+04
   2 F= -.35187243E+04 E0= -.35184499E+04  d E =-.351872E+04
   3 F= -.35187301E+04 E0= -.35184553E+04  d E =-.351873E+04
   4 F= -.35187319E+04 E0= -.35184575E+04  d E =-.351873E+04
   5 F= -.35187315E+04 E0= -.35184588E+04  d E =-.351873E+04
   6 F= -.35187341E+04 E0= -.35184602E+04  d E =-.351873E+04
   1 F= -.35187345E+04 E0= -.35184611E+04  d E =-.546800E+00

       N       E                     dE             d eps       ncg     rms          rms(c)
...
DAV:  12    -0.351873358130E+04   -0.20841E-02   -0.27284E-02 14505   0.661E-01    0.214E-01
DAV:  13    -0.351873419594E+04   -0.61464E-03   -0.13645E-02 13185   0.519E-01    0.120E-01
DAV:  14    -0.351873424332E+04   -0.47373E-04   -0.64335E-03 12360   0.372E-01    0.739E-02
DAV:  15    -0.351873439772E+04   -0.15441E-03   -0.47146E-03 10590   0.239E-01    0.780E-02
DAV:  16    -0.351873448439E+04   -0.86665E-04   -0.20115E-03  9585   0.139E-01    0.488E-02
DAV:  17    -0.351873446941E+04    0.14983E-04   -0.62548E-04  8130   0.102E-01
   1 F= -.35187345E+04 E0= -.35184611E+04  d E =-.546800E+00

  free  energy   TOTEN  =     -3518.73446941 eV
  energy  without entropy=    -3518.18766933  energy(sigma->0) =    -3518.46106937
```

It started from PET-OMat's structure, slightly shaken. In 8 steps F fell by 0.08 eV, E0 ended at −3518.4611 eV, and the largest force ended at 0.027 eV/Å. The relaxation and the second sampling of k took 143 min of wall time on 60 CPU cores.

Its atoms are Nb 1 to 16, Lu 17 to 87 and Tl 88 to 96. These are the relaxed atoms nearest to the defect, and any others that moved far.

| Atom | From the defect (Å) | Offset x, y, z (Å) | Moved (Å) |
|---|---|---|---|
| Tl96 (the defect's) | 0.00 | 0.00 0.00 0.00 | 0.04 |
| Lu37 | 3.37 | −0.01 −2.39 2.37 | 0.08 |
| Lu73 | 3.37 | 0.00 2.39 2.37 | 0.08 |
| Lu21 | 3.39 | 2.39 −2.40 −0.01 | 0.06 |
| Lu57 | 3.39 | 2.39 2.40 −0.01 | 0.06 |
| Lu56 | 3.43 | 2.44 0.00 2.42 | 0.09 |
| Lu20 | 3.44 | −2.45 0.00 2.42 | 0.09 |
| Lu70 | 3.48 | 0.00 2.39 −2.52 | 0.02 |
| Lu34 | 3.48 | 0.00 −2.40 −2.52 | 0.02 |
| Lu18 | 3.48 | −2.40 0.00 −2.53 | 0.03 |
| Lu54 | 3.49 | 2.41 0.00 −2.53 | 0.03 |
| Nb13 | 4.51 | 0.00 0.00 −4.51 | 0.03 |
| Lu39 | 4.79 | 4.79 0.00 −0.01 | 0.05 |
| Lu69 | 4.88 | 0.00 0.00 4.88 | 0.06 |

E_defect − E_perfect = −3518.4611 − (−3502.0371) = −16.424 eV.

The error bar lacks the part for the sampling of k, which wasn't measured. The error bar is √(0.000² + 0.001²), which is rounded to 0.01 eV.

Against the pure elements, E_f = −16.424 + (−37.293) − (−52.817) = −0.90 ± 0.01 eV. It becomes −0.90 + (0.07) − (−0.99) = 0.16 eV when fixed by the rival phases.

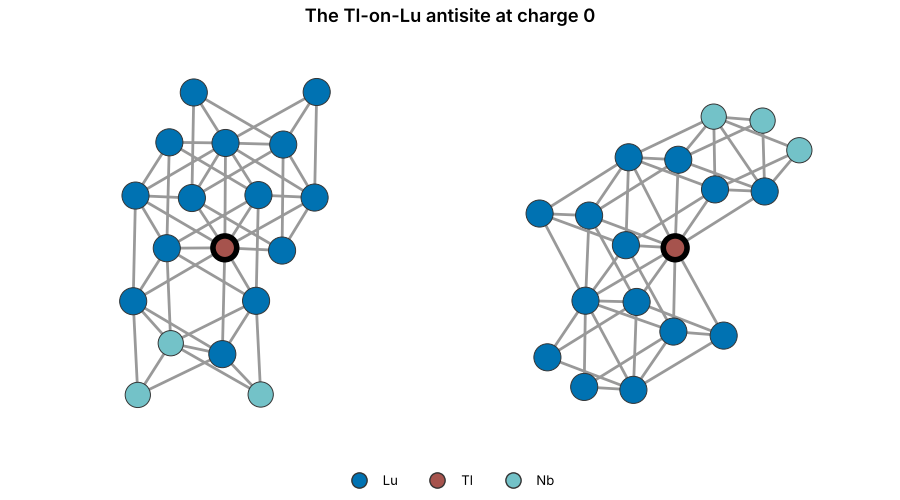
The relaxed atoms within 6.0 Å of the Tl-on-Lu antisite at charge 0, in two views. The defect's own atom has a thick black ring. No atom here has moved over 0.1 Å.

### The Tl-on-Nb antisite, on site Nb1

#### Charge 0

VASP printed this energy after each step of the relaxation, in eV, and then these last iterations.

```
   1 F= -.35312237E+04 E0= -.35309593E+04  d E =-.528765E+00
   1 F= -.35312870E+04 E0= -.35310233E+04  d E =-.353129E+04
   2 F= -.35313405E+04 E0= -.35310784E+04  d E =-.353134E+04
   3 F= -.35313480E+04 E0= -.35310867E+04  d E =-.353135E+04
   4 F= -.35313314E+04 E0= -.35310724E+04  d E =-.353133E+04
   5 F= -.35313585E+04 E0= -.35310983E+04  d E =-.353136E+04
   6 F= -.35313601E+04 E0= -.35311005E+04  d E =-.353136E+04
   7 F= -.35313641E+04 E0= -.35311044E+04  d E =-.353136E+04
   8 F= -.35313649E+04 E0= -.35311051E+04  d E =-.353136E+04
   1 F= -.35313654E+04 E0= -.35311057E+04  d E =-.519523E+00

       N       E                     dE             d eps       ncg     rms          rms(c)
...
DAV:  13    -0.353136945094E+04   -0.76572E-02   -0.29927E-02 13890   0.105E+00    0.433E-01
DAV:  14    -0.353136430271E+04    0.51482E-02   -0.31602E-02 13965   0.595E-01    0.152E-01
DAV:  15    -0.353136552539E+04   -0.12227E-02   -0.11313E-02 13005   0.319E-01    0.154E-01
DAV:  16    -0.353136566803E+04   -0.14264E-03   -0.46046E-03 11685   0.228E-01    0.131E-01
DAV:  17    -0.353136555694E+04    0.11109E-03   -0.45281E-03 10335   0.173E-01    0.814E-02
DAV:  18    -0.353136543509E+04    0.12185E-03   -0.12284E-03 10305   0.821E-02
   1 F= -.35313654E+04 E0= -.35311057E+04  d E =-.519523E+00

  free  energy   TOTEN  =     -3531.36543509 eV
  energy  without entropy=    -3530.84591250  energy(sigma->0) =    -3531.10567379
```

It started from PET-OMat's structure, slightly shaken. In 10 steps F fell by 0.14 eV, E0 ended at −3531.1057 eV, and the largest force ended at 0.050 eV/Å. The relaxation and the second sampling of k took 207 min of wall time on 60 CPU cores.

Its atoms are Nb 1 to 15, Lu 16 to 87 and Tl 88 to 96. These are the relaxed atoms nearest to the defect, and any others that moved far.

| Atom | From the defect (Å) | Offset x, y, z (Å) | Moved (Å) |
|---|---|---|---|
| Tl93 (the defect's) | 0.00 | 0.00 0.00 0.00 | 0.09 |
| Nb10 | 2.97 | 0.00 −2.45 −1.69 | 0.11 |
| Nb3 | 2.98 | 0.00 2.45 −1.68 | 0.11 |
| Nb7 | 2.98 | 2.46 0.00 −1.68 | 0.12 |
| Nb14 | 2.98 | −2.46 0.00 −1.68 | 0.12 |
| Lu17 | 3.12 | 0.00 2.44 1.94 | 0.11 |
| Lu53 | 3.12 | 0.00 −2.44 1.94 | 0.11 |
| Lu69 | 3.12 | −2.43 0.00 1.95 | 0.10 |
| Lu33 | 3.12 | 2.44 0.00 1.96 | 0.10 |
| Nb9 | 3.27 | 0.00 0.00 −3.27 | 0.01 |
| Nb12 | 3.39 | −2.39 −2.40 −0.12 | 0.03 |
| Nb5 | 3.39 | −2.39 2.40 −0.12 | 0.03 |
| Lu56 | 4.53 | 0.00 0.00 4.53 | 0.09 |
| Nb6 | 4.73 | 2.39 −2.39 −3.30 | 0.03 |

E_defect − E_perfect = −3531.1057 − (−3502.0371) = −29.069 eV.

The error bar lacks the part for the sampling of k, which wasn't measured. The error bar is √(0.000² + 0.001²), which is rounded to 0.01 eV.

Against the pure elements, E_f = −29.069 − (−52.817) + (−24.534) = −0.79 ± 0.01 eV. It becomes −0.79 − (−0.99) + (0.07) = 0.28 eV when fixed by the rival phases.

### The Nb vacancy, on site Nb1

#### Charge 0

VASP printed this energy after each step of the relaxation, in eV, and then these last iterations.

```
   1 F= -.34758947E+04 E0= -.34756315E+04  d E =-.526415E+00
   1 F= -.34759521E+04 E0= -.34756920E+04  d E =-.347595E+04
   2 F= -.34760067E+04 E0= -.34757510E+04  d E =-.347601E+04
   3 F= -.34760155E+04 E0= -.34757610E+04  d E =-.347602E+04
   4 F= -.34760109E+04 E0= -.34757582E+04  d E =-.347601E+04
   5 F= -.34760197E+04 E0= -.34757661E+04  d E =-.347602E+04
   6 F= -.34759419E+04 E0= -.34756814E+04  d E =-.347594E+04
   7 F= -.34760246E+04 E0= -.34757705E+04  d E =-.347602E+04
   8 F= -.34760228E+04 E0= -.34757682E+04  d E =-.347602E+04
   9 F= -.34760249E+04 E0= -.34757706E+04  d E =-.347602E+04
   1 F= -.34760255E+04 E0= -.34757715E+04  d E =-.507862E+00

       N       E                     dE             d eps       ncg     rms          rms(c)
...
DAV:  11    -0.347602414036E+04   -0.14612E-02   -0.69806E-02 15330   0.619E-01    0.378E-01
DAV:  12    -0.347602490876E+04   -0.76839E-03   -0.24717E-02 14280   0.787E-01    0.226E-01
DAV:  13    -0.347602481623E+04    0.92530E-04   -0.15824E-02 14025   0.536E-01    0.118E-01
DAV:  14    -0.347602526610E+04   -0.44987E-03   -0.87414E-03 12510   0.336E-01    0.879E-02
DAV:  15    -0.347602545269E+04   -0.18659E-03   -0.33736E-03 11160   0.200E-01    0.592E-02
DAV:  16    -0.347602547520E+04   -0.22510E-04   -0.12587E-03  9285   0.191E-01
   1 F= -.34760255E+04 E0= -.34757715E+04  d E =-.507862E+00

  free  energy   TOTEN  =     -3476.02547520 eV
  energy  without entropy=    -3475.51761353  energy(sigma->0) =    -3475.77154436
```

It started from PET-OMat's structure, slightly shaken. In 11 steps F fell by 0.13 eV, E0 ended at −3475.7715 eV, and the largest force ended at 0.025 eV/Å. The relaxation and the second sampling of k took 150 min of wall time on 60 CPU cores.

Its atoms are Nb 1 to 15, Lu 16 to 87 and Tl 88 to 95. These are the relaxed atoms nearest to the defect, and any others that moved far.

| Atom | From the defect (Å) | Offset x, y, z (Å) | Moved (Å) |
|---|---|---|---|
| Nb3 | 2.76 | 0.00 2.33 −1.47 | 0.07 |
| Nb10 | 2.76 | 0.00 −2.33 −1.47 | 0.07 |
| Nb7 | 2.77 | 2.35 0.00 −1.47 | 0.05 |
| Nb14 | 2.77 | −2.35 0.00 −1.47 | 0.05 |
| Lu17 | 3.01 | 0.00 2.35 1.87 | 0.08 |
| Lu53 | 3.01 | 0.00 −2.35 1.87 | 0.08 |
| Lu33 | 3.02 | 2.36 0.00 1.88 | 0.08 |
| Lu69 | 3.02 | −2.36 0.00 1.88 | 0.08 |
| Nb9 | 3.13 | 0.00 0.00 −3.13 | 0.04 |
| Nb5 | 3.39 | 2.39 −2.40 −0.01 | 0.01 |
| Nb12 | 3.39 | 2.39 2.40 −0.01 | 0.01 |
| Lu56 | 4.55 | 0.00 0.00 4.55 | 0.01 |
| Nb6 | 4.61 | 2.39 −2.40 −3.13 | 0.04 |
| Nb13 | 4.61 | 2.39 2.40 −3.13 | 0.04 |

E_defect − E_perfect = −3475.7715 − (−3502.0371) = 26.266 eV.

The error bar lacks the part for the sampling of k, which wasn't measured. The error bar is √(0.000² + 0.000²), which is rounded to 0.01 eV.

Against the pure elements, E_f = 26.266 + (−24.534) = 1.73 ± 0.01 eV. It becomes 1.73 + (0.07) = 1.80 eV when fixed by the rival phases.

### The Nb-on-Lu antisite, on site Lu2

#### Charge 0

VASP printed this energy after each step of the relaxation, in eV, and then these last iterations.

```
   1 F= -.34893242E+04 E0= -.34890578E+04  d E =-.532768E+00
   1 F= -.34893870E+04 E0= -.34891226E+04  d E =-.348939E+04
   2 F= -.34894550E+04 E0= -.34891956E+04  d E =-.348946E+04
   3 F= -.34894616E+04 E0= -.34892015E+04  d E =-.348946E+04
   4 F= -.34894644E+04 E0= -.34892040E+04  d E =-.348946E+04
   5 F= -.34894664E+04 E0= -.34892060E+04  d E =-.348947E+04
   6 F= -.34894672E+04 E0= -.34892070E+04  d E =-.348947E+04
   1 F= -.34894674E+04 E0= -.34892071E+04  d E =-.520599E+00

       N       E                     dE             d eps       ncg     rms          rms(c)
...
DAV:  12    -0.348946519361E+04    0.52208E-02   -0.61709E-02 14340   0.952E-01    0.256E-01
DAV:  13    -0.348946633912E+04   -0.11455E-02   -0.25489E-02 14550   0.590E-01    0.174E-01
DAV:  14    -0.348946678919E+04   -0.45007E-03   -0.12756E-02 13605   0.341E-01    0.114E-01
DAV:  15    -0.348946704112E+04   -0.25193E-03   -0.43630E-03 11985   0.263E-01    0.732E-02
DAV:  16    -0.348946737866E+04   -0.33754E-03   -0.39652E-03 10875   0.131E-01    0.735E-02
DAV:  17    -0.348946741147E+04   -0.32808E-04   -0.59242E-04  8745   0.797E-02
   1 F= -.34894674E+04 E0= -.34892071E+04  d E =-.520599E+00

  free  energy   TOTEN  =     -3489.46741147 eV
  energy  without entropy=    -3488.94681210  energy(sigma->0) =    -3489.20711178
```

It started from PET-OMat's structure, slightly shaken. In 8 steps F fell by 0.14 eV, E0 ended at −3489.2071 eV, and the largest force ended at 0.024 eV/Å. The relaxation and the second sampling of k took 165 min of wall time on 60 CPU cores.

Its atoms are Nb 1 to 17, Lu 18 to 88 and Tl 89 to 96. These are the relaxed atoms nearest to the defect, and any others that moved far.

| Atom | From the defect (Å) | Offset x, y, z (Å) | Moved (Å) |
|---|---|---|---|
| Nb9 (the defect's) | 0.00 | 0.00 0.00 0.00 | 0.15 |
| Nb5 | 2.82 | 2.28 0.00 −1.66 | 0.17 |
| Nb14 | 2.83 | −2.28 0.00 −1.67 | 0.17 |
| Nb1 | 2.83 | 0.00 −2.28 −1.67 | 0.16 |
| Nb10 | 2.83 | 0.00 2.29 −1.67 | 0.16 |
| Nb12 | 3.28 | −0.01 0.00 −3.28 | 0.01 |
| Lu70 | 3.39 | −2.39 2.40 0.20 | 0.03 |
| Lu35 | 3.39 | −2.39 −2.40 0.20 | 0.04 |
| Lu75 | 3.48 | −2.31 0.00 2.61 | 0.16 |
| Lu40 | 3.50 | 2.33 0.00 2.61 | 0.15 |
| Lu22 | 3.52 | 0.01 −2.35 2.62 | 0.14 |
| Lu57 | 3.52 | 0.01 2.35 2.62 | 0.14 |
| Nb7 | 4.66 | 2.39 2.40 −3.21 | 0.06 |
| Nb16 | 4.66 | 2.39 −2.40 −3.21 | 0.06 |

E_defect − E_perfect = −3489.2071 − (−3502.0371) = 12.830 eV.

The error bar lacks the part for the sampling of k, which wasn't measured. The error bar is √(0.000² + 0.000²), which is rounded to 0.01 eV.

Against the pure elements, E_f = 12.830 + (−37.293) − (−24.534) = 0.07 ± 0.01 eV. It becomes 0.07 + (0.07) − (0.07) = 0.07 eV when fixed by the rival phases.

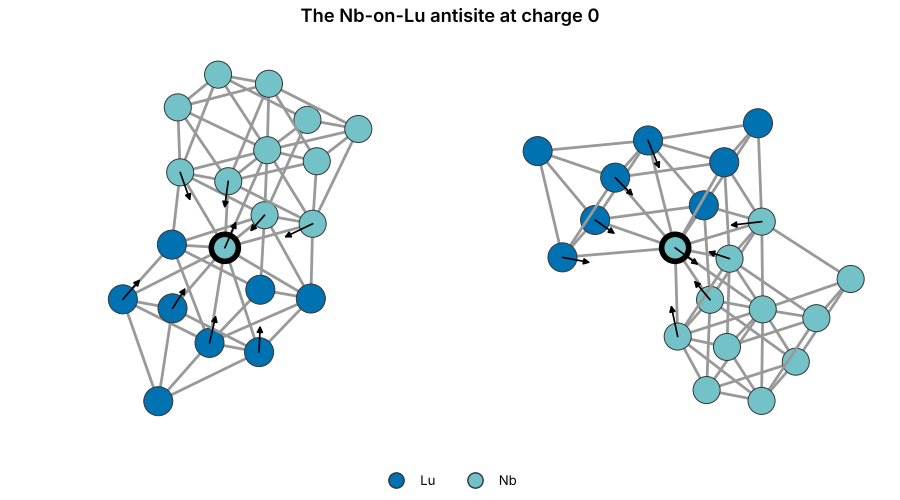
The relaxed atoms within 5.5 Å of the Nb-on-Lu antisite at charge 0, in two views. The defect's own atom has a thick black ring. An arrow starts at an atom's new place and shows the move that brought it there, 6 times enlarged, where that is over 0.1 Å.

### The Nb-on-Tl antisite, on site Tl3

#### Charge 0

VASP printed this energy after each step of the relaxation, in eV, and then these last iterations.

```
   1 F= -.34720009E+04 E0= -.34717042E+04  d E =-.593363E+00
   1 F= -.34720384E+04 E0= -.34717440E+04  d E =-.347204E+04
   2 F= -.34720139E+04 E0= -.34717278E+04  d E =-.347201E+04
   3 F= -.34720757E+04 E0= -.34717854E+04  d E =-.347208E+04
   4 F= -.34720782E+04 E0= -.34717885E+04  d E =-.347208E+04
   5 F= -.34720809E+04 E0= -.34717914E+04  d E =-.347208E+04
   6 F= -.34720783E+04 E0= -.34717889E+04  d E =-.347208E+04
   7 F= -.34720835E+04 E0= -.34717937E+04  d E =-.347208E+04
   8 F= -.34720860E+04 E0= -.34717962E+04  d E =-.347209E+04
   9 F= -.34720872E+04 E0= -.34717976E+04  d E =-.347209E+04
  10 F= -.34720884E+04 E0= -.34717986E+04  d E =-.347209E+04
   1 F= -.34720898E+04 E0= -.34718000E+04  d E =-.579732E+00
   1 F= -.34719428E+04 E0= -.34716475E+04  d E =-.590647E+00
   1 F= -.34720848E+04 E0= -.34717942E+04  d E =-.581103E+00

       N       E                     dE             d eps       ncg     rms          rms(c)
...
DAV:  28    -0.347208534566E+04   -0.76642E-03   -0.62226E-03 13590   0.265E-01    0.370E-01
DAV:  29    -0.347208688798E+04   -0.15423E-02   -0.49426E-03 13305   0.281E-01    0.335E-01
DAV:  30    -0.347208466703E+04    0.22209E-02   -0.50576E-03 11595   0.295E-01    0.194E-01
DAV:  31    -0.347208443743E+04    0.22961E-03   -0.23845E-03 10875   0.166E-01    0.142E-01
DAV:  32    -0.347208470581E+04   -0.26838E-03   -0.98490E-04  9435   0.975E-02    0.122E-01
DAV:  33    -0.347208476225E+04   -0.56448E-04   -0.54718E-04  7800   0.663E-02
   1 F= -.34720848E+04 E0= -.34717942E+04  d E =-.581103E+00

  free  energy   TOTEN  =     -3472.08476225 eV
  energy  without entropy=    -3471.50365967  energy(sigma->0) =    -3471.79421096
```

It started from PET-OMat's structure, slightly shaken. In 14 steps F fell by 0.08 eV, E0 ended at −3471.7942 eV, and the largest force ended at 0.062 eV/Å. The relaxation took 390 min of wall time on 60 CPU cores.

Its atoms are Nb 1 to 17, Lu 18 to 89 and Tl 90 to 96. These are the relaxed atoms nearest to the defect, and any others that moved far.

| Atom | From the defect (Å) | Offset x, y, z (Å) | Moved (Å) |
|---|---|---|---|
| Nb13 (the defect's) | 0.00 | 0.00 0.00 0.00 | 0.09 |
| Lu32 | 3.24 | 0.01 −2.32 2.27 | 0.13 |
| Lu88 | 3.25 | −2.32 0.03 2.27 | 0.15 |
| Lu49 | 3.25 | 2.35 0.02 −2.25 | 0.18 |
| Lu52 | 3.25 | 2.34 0.02 2.26 | 0.18 |
| Lu66 | 3.25 | 0.01 2.35 −2.25 | 0.20 |
| Lu30 | 3.25 | 0.01 −2.31 −2.29 | 0.11 |
| Lu85 | 3.26 | −2.32 0.02 −2.29 | 0.15 |
| Lu68 | 3.27 | 0.01 2.36 2.25 | 0.19 |
| Lu45 | 3.31 | −2.34 −2.34 0.00 | 0.04 |
| Lu81 | 3.37 | 2.39 −2.39 −0.01 | 0.08 |
| Tl92 | 4.77 | 0.01 −4.77 0.00 | 0.07 |
| Lu59 | 4.84 | 0.01 0.03 −4.84 | 0.09 |
| Lu65 | 4.85 | 0.01 0.03 4.85 | 0.08 |

E_defect − E_perfect = −3471.7942 − (−3502.0371) = 30.243 eV.

The error bar lacks the part for the sampling of k, which wasn't measured. The error bar is √(0.000² + 0.009²), which is rounded to 0.01 eV.

Against the pure elements, E_f = 30.243 + (−52.817) − (−24.534) = 1.96 ± 0.01 eV. It becomes 1.96 + (−0.99) − (0.07) = 0.90 eV when fixed by the rival phases.

## All the formation energies

| Defect | fixed by the rival phases (eV) | Error bar (eV) |
|---|---|---|
| Lu vacancy | 1.16 | 0.01 |
| Lu-on-Tl antisite | 0.22 | 0.01 |
| Lu-on-Nb antisite | 0.23 | 0.06 |
| Tl vacancy | 2.40 | 0.01 |
| Tl-on-Lu antisite | 0.16 | 0.01 |
| Tl-on-Nb antisite | 0.28 | 0.01 |
| Nb vacancy | 1.80 | 0.01 |
| Nb-on-Lu antisite | 0.07 | 0.01 |
| Nb-on-Tl antisite | 0.90 | 0.01 |

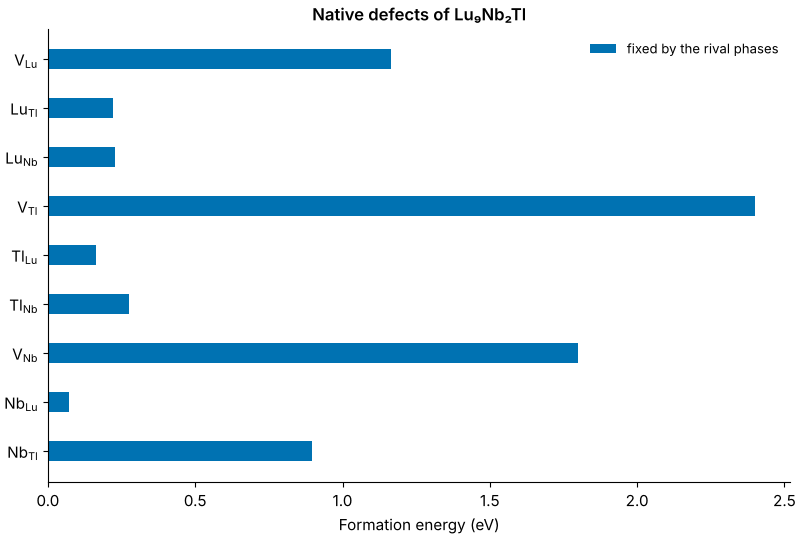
Each defect's formation energy at the chemical potentials that the neighbouring phases fix. V is a vacancy. A pair of elements is an atom of the first on a site of the second.

## Disorder that keeps the composition

A set of defects that keeps the composition has an energy that depends on no chemical potential. Its members are far apart. In its error bar their changes with k add with their signs.

| Set | Defects | Their E_f against the pure elements (eV) | Sum (eV) | For each defect (eV) |
|---|---|---|---|---|
| Lu–Nb exchange | Lu-on-Nb antisite, Nb-on-Lu antisite | (0.23) + (0.07) | 0.30 ± 0.06 | 0.15 |
| Lu–Tl exchange | Lu-on-Tl antisite, Tl-on-Lu antisite | (1.28) + (−0.90) | 0.38 ± 0.01 | 0.19 |
| Tl–Nb exchange | Tl-on-Nb antisite, Nb-on-Tl antisite | (−0.79) + (1.96) | 1.17 ± 0.01 | 0.59 |
| Schottky set | 9 × Lu vacancy, 2 × Nb vacancy, Tl vacancy | 9 × (1.10) + 2 × (1.73) + (3.39), with 12 atoms returned to the crystal at −0.020 each | 16.48 ± 0.01 | 1.37 |

## Limits

The supercell has 96 atoms, and no larger one was tried. Each kind was calculated on one site, from one start. Clusters and impurities are left out, so the cheapest defect is only that among defects of single atoms. Of the 9 states that count, 1 hadn't finished relaxing. The error bars cover the k-points, and the unfinished relaxation, and leave out the cell's size, the functional and any lower minimum that no start found. Only one of the polymorph's orderings was used, and it stands for orderings with 21% of the weight at 300 K.
